# Charges and bonding: Li2Pb3XeO9, polymorph S74 (part 2 of 2)

Calculated with VASP (r²SCAN+rVV10, r²SCAN and HSE06).

The nominal charges in Li2Pb3XeO9 are Li +1, Pb +4, Xe +4 and O -2.

The error bar is the root of the sum of the squares of the two changes in each element's mean. It covers the settings and the choice between these two functionals, and not the choice of how to divide space.

| Element | First run (e) | Lighter settings (e) | HSE06 (e) | ± |
| --- | --- | --- | --- | --- |
| Li | +0.894 | +0.894 | +0.890 | 0.003 |
| Pb | +1.818 | +1.818 | +1.859 | 0.041 |
| Xe | +0.013 | +0.011 | +0.005 | 0.006 |
| O | -0.806 | -0.806 | -0.818 | 0.012 |

Hirshfeld's rule divides space otherwise. It shares the density at each point among the atoms in proportion to their free, neutral densities, and usually gives smaller charges. Here it was applied to the smooth valence density of the first run.

```
* Integrated atomic properties
# Integrable properties 1 to 4
# Id   cp   ncp   Name  Z   mult     Volume            Pop             Lap          electrons
  1    1    1      Li   3   --   6.52262985E+01  2.89264066E+00  2.17639062E+00  2.86600890E+00
  2    2    2      Li   3   --   7.78370378E+01  2.89100117E+00  2.10480026E+00  2.86239887E+00
  3    3    3      Li   3   --   9.29452302E+01  2.89589881E+00  2.44605798E+00  2.87623590E+00
  4    4    4      Li   3   --   8.09634346E+01  2.89210488E+00  2.16012101E+00  2.86470424E+00
  5    5    5      Li   3   --   7.63109356E+01  2.88628406E+00  2.23456329E+00  2.86483179E+00
  6    6    6      Li   3   --   1.11006809E+02  2.86776065E+00  2.05252110E+00  2.84815656E+00
  7    7    7      Li   3   --   1.01688355E+02  2.88983751E+00  2.48138934E+00  2.86944223E+00
  8    8    8      Li   3   --   1.05674162E+02  2.88339098E+00  2.18074449E+00  2.86157630E+00
  9    9    9      O    8   --   6.91640355E+01  8.43437973E+00 -1.99042358E+00  6.41025078E+00
  10   10   10     O    8   --   5.95427636E+01  8.36400495E+00 -2.24667426E+00  6.34508295E+00
  11   11   11     O    8   --   5.81849258E+01  8.30131625E+00 -2.28723953E+00  6.30163134E+00
  12   12   12     O    8   --   5.66751919E+01  8.33446778E+00 -2.31947926E+00  6.31362285E+00
  13   13   13     O    8   --   6.03097036E+01  8.34072916E+00 -2.28688497E+00  6.35548491E+00
  14   14   14     O    8   --   6.80840843E+01  8.38969723E+00 -2.18002966E+00  6.40912072E+00
  15   15   15     O    8   --   1.16135533E+02  7.98386000E+00 -1.21421719E-01  6.00504388E+00
  16   16   16     O    8   --   1.28016216E+02  7.97760273E+00 -6.85575026E-02  6.00345480E+00
  17   17   17     O    8   --   9.97001072E+01  7.96481037E+00 -3.96408116E-01  5.93585539E+00
  18   18   18     O    8   --   6.44313714E+01  8.38320301E+00 -2.11122624E+00  6.41241238E+00
  19   19   19     O    8   --   6.52032938E+01  8.46327163E+00 -2.16554315E+00  6.39848701E+00
  20   20   20     O    8   --   5.98844944E+01  8.38820795E+00 -2.27158667E+00  6.36837166E+00
  21   21   21     O    8   --   5.63548588E+01  8.29586435E+00 -2.33411291E+00  6.31630683E+00
  22   22   22     O    8   --   6.08320607E+01  8.36846054E+00 -2.28465654E+00  6.35357718E+00
  23   23   23     O    8   --   7.27850655E+01  8.38114443E+00 -2.15058989E+00  6.40240067E+00
  24   24   24     O    8   --   9.85623048E+01  7.93430179E+00 -4.19598032E-01  5.95217887E+00
  25   25   25     O    8   --   1.34023083E+02  8.00283085E+00 -9.01929967E-02  5.98385767E+00
  26   26   26     O    8   --   9.74068224E+01  7.93996512E+00 -4.81136986E-01  5.95837555E+00
  27   27   27     O    8   --   6.98666752E+01  8.38598721E+00 -2.01793655E+00  6.38840655E+00
  28   28   28     O    8   --   5.81428029E+01  8.33198779E+00 -2.22975256E+00  6.32212200E+00
  29   29   29     O    8   --   5.90154081E+01  8.28583198E+00 -2.23773540E+00  6.30260436E+00
  30   30   30     O    8   --   5.79971116E+01  8.33721770E+00 -2.35490628E+00  6.32667714E+00
  31   31   31     O    8   --   6.55606582E+01  8.37799313E+00 -2.20016049E+00  6.38419988E+00
  32   32   32     O    8   --   6.92559858E+01  8.41034391E+00 -2.16549261E+00  6.40902667E+00
  33   33   33     O    8   --   1.05601528E+02  7.98763186E+00 -3.36252817E-01  6.00650581E+00
  34   34   34     O    8   --   1.02109163E+02  8.01585201E+00 -4.00398017E-01  6.01271533E+00
  35   35   35     O    8   --   9.34091208E+01  7.93163212E+00 -4.87115918E-01  5.94046974E+00
  36   36   36     O    8   --   6.47473309E+01  8.41916486E+00 -2.16365522E+00  6.39437931E+00
  37   37   37     O    8   --   6.00640529E+01  8.35828961E+00 -2.20990789E+00  6.32455673E+00
  38   38   38     O    8   --   5.91467397E+01  8.35058125E+00 -2.30211514E+00  6.33473386E+00
  39   39   39     O    8   --   5.66483262E+01  8.31567269E+00 -2.36914905E+00  6.30833660E+00
  40   40   40     O    8   --   6.66660805E+01  8.36451104E+00 -2.08162160E+00  6.36484588E+00
  41   41   41     O    8   --   6.90877098E+01  8.41367468E+00 -2.16227398E+00  6.41162588E+00
  42   42   42     O    8   --   9.55126344E+01  7.96141003E+00 -4.62761207E-01  5.96438245E+00
  43   43   43     O    8   --   1.08996108E+02  7.96717837E+00 -2.74637983E-01  5.98023196E+00
  44   44   44     O    8   --   1.13208204E+02  8.00623973E+00 -1.23253579E-01  5.98941024E+00
  45   45   45     Xe   54  --   3.78833883E+02  5.56053904E+01  5.83661494E-03  7.94108247E+00
  46   46   46     Xe   54  --   3.52688548E+02  5.22218818E+01 -4.11779815E-01  7.81064045E+00
  47   47   47     Xe   54  --   3.48302966E+02  5.28822778E+01 -3.89014413E-01  7.83117089E+00
  48   48   48     Xe   54  --   3.83413618E+02  5.24100419E+01 -7.87558009E-02  7.93148388E+00
  49   49   49     Pb   82  --   1.56821350E+02  7.78815247E+01  3.81373299E+00  1.53664229E+01
  50   50   50     Pb   82  --   1.61315643E+02  7.71863323E+01  3.75955868E+00  1.53703216E+01
  51   51   51     Pb   82  --   1.80332561E+02  7.98444443E+01  3.58450793E+00  1.53754424E+01
  52   52   52     Pb   82  --   1.68537734E+02  7.62192906E+01  3.96498330E+00  1.53661837E+01
  53   53   53     Pb   82  --   1.62515016E+02  8.39918509E+01  3.62684488E+00  1.53646877E+01
  54   54   54     Pb   82  --   3.34890544E+02  7.76046842E+01  2.09187106E+00  1.55877975E+01
  55   55   55     Pb   82  --   3.05972923E+02  7.85898524E+01  2.09680829E+00  1.55795989E+01
  56   56   56     Pb   82  --   1.61936114E+02  8.25026757E+01  3.74140418E+00  1.53603076E+01
  57   57   57     Pb   82  --   2.64066027E+02  8.61597157E+01  2.65110308E+00  1.55710063E+01
  58   58   58     Pb   82  --   1.58532597E+02  8.07540686E+01  3.97504119E+00  1.53912293E+01
  59   59   59     Pb   82  --   1.59552944E+02  8.77607581E+01  3.69407982E+00  1.53622439E+01
  60   60   60     Pb   82  --   2.30664859E+02  7.71981662E+01  2.82207820E+00  1.54862817E+01
------------------------------------------------------------------------------------------------
  Sum                            7.42036115E+03  1.49838119E+03 -7.66244401E-10  4.64000002E+02
```

critic2 took 50.2 s, reading the grids included, with 16 threads (AMD EPYC).

| Element | Valence | Mean N | Hirshfeld charge (e) | Bader charge (e) |
| --- | --- | --- | --- | --- |
| Li | 3 | 2.864 | +0.136 | +0.894 |
| Pb | 16 | 15.432 | +0.568 | +1.818 |
| Xe | 8 | 7.879 | +0.121 | +0.013 |
| O | 6 | 6.233 | -0.233 | -0.806 |

The nominal charges are oxidation states that were assumed with the composition, and not calculated, so they need not be this structure's. Against them the mean Bader charges are Li +0.89 for +1 (89%), Pb +1.82 for +4 (45%), Xe +0.01 for +4 (0%) and O -0.81 for -2 (40%).

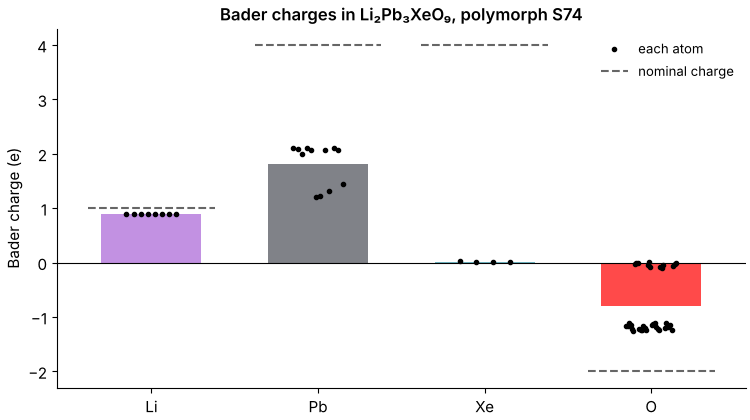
The Bader charge of each atom (dots) and each element's mean (bars), with the assumed nominal charges (dashed).

Neighbours are pairs with no third atom in the sphere that they span, and within 1.2 times either atom's nearest distance, with each distance scaled by the two covalent radii. A contact with under a fifth of the density of the densest one between the same elements is left out, as is one whose line dips twice. Along each pair's straight line the density of all electrons was interpolated, and its least value found. That lies close to the bond critical point of an unbent bond. It is low where closed shells touch, and higher where electrons are shared. Its place divides the distance into two radii.

| Pair | Distance (Å) | In the cell | Least density (e/Å³) | First radius (Å) | Second radius (Å) |
| --- | --- | --- | --- | --- | --- |
| O7–O8 | 1.210 | 1 | 3.723 | 0.60 | 0.60 |
| O16–O17 | 1.211 | 1 | 3.708 | 0.61 | 0.61 |
| O27–O9 | 1.212 | 1 | 3.697 | 0.61 | 0.61 |
| O34–O35 | 1.214 | 1 | 3.670 | 0.61 | 0.61 |
| O18–O36 | 1.215 | 1 | 3.660 | 0.61 | 0.61 |
| O25–O26 | 1.226 | 1 | 3.547 | 0.61 | 0.61 |
| Pb4–O1 | 2.084 | 1 | 0.754 | 1.13 | 0.96 |
| Pb8–O32 | 2.116 | 1 | 0.711 | 1.12 | 0.99 |
| Pb9–O1 | 2.116 | 1 | 0.686 | 1.12 | 0.99 |
| Pb3–O20 | 2.117 | 1 | 0.697 | 1.12 | 0.99 |
| Pb2–O32 | 2.121 | 1 | 0.702 | 1.12 | 1.00 |
| Pb3–O19 | 2.121 | 1 | 0.701 | 1.12 | 1.00 |
| Pb1–O4 | 2.123 | 1 | 0.687 | 1.13 | 1.00 |
| Pb8–O21 | 2.123 | 1 | 0.688 | 1.13 | 1.00 |
| Pb5–O12 | 2.132 | 1 | 0.676 | 1.13 | 1.00 |
| Pb1–O10 | 2.135 | 1 | 0.688 | 1.13 | 1.00 |
| Pb2–O3 | 2.135 | 1 | 0.668 | 1.13 | 1.00 |
| Pb5–O15 | 2.138 | 1 | 0.685 | 1.13 | 1.00 |
| Pb3–O2 | 2.143 | 1 | 0.661 | 1.14 | 1.01 |
| Pb2–O6 | 2.152 | 1 | 0.664 | 1.14 | 1.01 |
| Pb10–O11 | 2.152 | 1 | 0.660 | 1.14 | 1.01 |
| Pb4–O13 | 2.156 | 1 | 0.641 | 1.14 | 1.01 |
| Pb8–O24 | 2.156 | 1 | 0.657 | 1.14 | 1.01 |
| Pb10–O29 | 2.156 | 1 | 0.640 | 1.14 | 1.01 |
| Pb4–O29 | 2.160 | 1 | 0.635 | 1.14 | 1.02 |
| Pb5–O23 | 2.167 | 1 | 0.638 | 1.15 | 1.02 |
| Pb11–O30 | 2.169 | 1 | 0.630 | 1.15 | 1.02 |
| Pb10–O21 | 2.171 | 1 | 0.624 | 1.15 | 1.02 |
| Pb11–O33 | 2.172 | 1 | 0.636 | 1.15 | 1.02 |
| Pb1–O12 | 2.179 | 1 | 0.607 | 1.15 | 1.02 |
| Pb3–O28 | 2.179 | 1 | 0.615 | 1.15 | 1.02 |
| Pb11–O23 | 2.182 | 1 | 0.617 | 1.16 | 1.03 |
| Pb1–O20 | 2.186 | 1 | 0.589 | 1.16 | 1.03 |
| Pb6–O33 | 2.188 | 1 | 0.603 | 1.16 | 1.03 |
| Pb10–O31 | 2.192 | 1 | 0.587 | 1.16 | 1.03 |
| Pb1–O30 | 2.194 | 1 | 0.588 | 1.16 | 1.03 |
| Pb11–O31 | 2.196 | 1 | 0.589 | 1.16 | 1.03 |
| Pb9–O20 | 2.205 | 1 | 0.566 | 1.17 | 1.04 |
| Pb3–O22 | 2.209 | 1 | 0.567 | 1.17 | 1.04 |
| Pb12–O10 | 2.216 | 1 | 0.561 | 1.17 | 1.04 |
| Pb2–O14 | 2.218 | 1 | 0.568 | 1.18 | 1.04 |
| Pb10–O3 | 2.222 | 1 | 0.556 | 1.18 | 1.04 |
| Pb5–O31 | 2.224 | 1 | 0.549 | 1.18 | 1.05 |
| Pb4–O3 | 2.227 | 1 | 0.542 | 1.18 | 1.05 |
| Pb5–O5 | 2.230 | 1 | 0.553 | 1.18 | 1.05 |
| Pb8–O4 | 2.230 | 1 | 0.545 | 1.18 | 1.05 |
| Pb6–O15 | 2.232 | 1 | 0.548 | 1.18 | 1.05 |
| Pb11–O13 | 2.232 | 1 | 0.546 | 1.18 | 1.05 |
| Pb4–O11 | 2.235 | 1 | 0.551 | 1.18 | 1.05 |
| Pb7–O6 | 2.239 | 1 | 0.540 | 1.19 | 1.05 |
| Pb7–O24 | 2.240 | 1 | 0.538 | 1.19 | 1.05 |
| Pb2–O22 | 2.241 | 1 | 0.537 | 1.19 | 1.05 |
| Pb10–O19 | 2.244 | 1 | 0.537 | 1.19 | 1.05 |
| Pb7–O14 | 2.245 | 1 | 0.528 | 1.19 | 1.06 |
| Pb11–O5 | 2.252 | 1 | 0.525 | 1.19 | 1.06 |
| Pb12–O29 | 2.252 | 1 | 0.501 | 1.19 | 1.06 |
| Pb5–O13 | 2.255 | 1 | 0.513 | 1.20 | 1.06 |
| Pb6–O5 | 2.257 | 1 | 0.511 | 1.20 | 1.06 |
| Pb8–O14 | 2.259 | 1 | 0.517 | 1.20 | 1.06 |
| Pb2–O4 | 2.270 | 1 | 0.495 | 1.20 | 1.07 |
| Pb4–O21 | 2.276 | 1 | 0.479 | 1.21 | 1.07 |
| Pb12–O28 | 2.284 | 1 | 0.480 | 1.21 | 1.07 |
| Pb1–O2 | 2.293 | 1 | 0.475 | 1.22 | 1.08 |
| Pb9–O2 | 2.315 | 1 | 0.432 | 1.23 | 1.09 |
| Pb8–O22 | 2.334 | 1 | 0.435 | 1.24 | 1.10 |
| Pb12–O30 | 2.530 | 1 | 0.277 | 1.32 | 1.21 |
| Li2–O5 | 1.829 | 1 | 0.276 | 0.70 | 1.13 |
| Li4–O14 | 1.856 | 1 | 0.254 | 0.71 | 1.15 |
| Li7–O1 | 1.872 | 1 | 0.250 | 0.71 | 1.16 |
| Li3–O10 | 1.886 | 1 | 0.240 | 0.72 | 1.17 |
| Li3–O28 | 1.903 | 1 | 0.233 | 0.70 | 1.20 |
| Li6–O23 | 1.912 | 1 | 0.214 | 0.73 | 1.19 |
| Li8–O32 | 1.919 | 1 | 0.207 | 0.73 | 1.19 |
| Li1–O22 | 1.929 | 1 | 0.210 | 0.73 | 1.20 |
| Li1–O12 | 1.932 | 1 | 0.211 | 0.73 | 1.20 |
| Li5–O11 | 1.938 | 1 | 0.206 | 0.74 | 1.20 |
| Li5–O12 | 1.942 | 1 | 0.208 | 0.72 | 1.22 |
| Li7–O19 | 1.965 | 1 | 0.196 | 0.73 | 1.24 |
| Li2–O4 | 1.973 | 1 | 0.192 | 0.73 | 1.24 |
| Li1–O30 | 1.974 | 1 | 0.190 | 0.73 | 1.24 |
| Li6–O24 | 1.977 | 1 | 0.185 | 0.73 | 1.25 |
| Li3–O2 | 1.988 | 1 | 0.188 | 0.74 | 1.25 |
| Li5–O10 | 1.988 | 1 | 0.181 | 0.74 | 1.25 |
| Li1–O23 | 1.990 | 1 | 0.188 | 0.74 | 1.25 |
| Li2–O24 | 1.990 | 1 | 0.189 | 0.74 | 1.25 |
| Li4–O33 | 1.990 | 1 | 0.189 | 0.74 | 1.25 |
| Li4–O13 | 1.992 | 1 | 0.182 | 0.74 | 1.25 |
| Li2–O6 | 1.996 | 1 | 0.186 | 0.74 | 1.26 |
| Li8–O33 | 2.003 | 1 | 0.170 | 0.74 | 1.26 |
| Li6–O6 | 2.006 | 1 | 0.172 | 0.74 | 1.26 |
| Li7–O11 | 2.012 | 1 | 0.179 | 0.74 | 1.27 |
| Li4–O15 | 2.032 | 1 | 0.170 | 0.75 | 1.28 |
| Li8–O31 | 2.093 | 1 | 0.137 | 0.77 | 1.32 |
| Li8–O15 | 2.101 | 1 | 0.131 | 0.78 | 1.32 |
| Li5–O28 | 2.196 | 1 | 0.109 | 0.81 | 1.38 |
| Li2–Pb7 | 2.806 | 1 | 0.091 | 0.90 | 1.91 |
| Li4–Pb6 | 2.850 | 1 | 0.091 | 0.91 | 1.94 |
| Li7–Pb10 | 2.852 | 1 | 0.091 | 0.91 | 1.94 |
| Li5–Pb1 | 2.909 | 1 | 0.097 | 0.90 | 2.01 |
| Li1–Pb11 | 2.933 | 1 | 0.096 | 0.91 | 2.02 |
| Li3–Li5 | 2.524 | 1 | 0.075 | 1.56 | 0.96 |
| Xe1–O7 | 3.499 | 1 | 0.042 | 1.99 | 1.50 |
| Pb7–Xe3 | 3.885 | 1 | 0.051 | 1.90 | 1.98 |
| Pb9–Xe4 | 4.216 | 1 | 0.034 | 2.11 | 2.11 |
| Pb7–Xe4 | 4.247 | 1 | 0.031 | 2.12 | 2.12 |
| Pb6–Xe1 | 4.444 | 1 | 0.021 | 2.22 | 2.22 |
| Pb7–Xe1 | 4.520 | 1 | 0.020 | 2.26 | 2.26 |
| Xe1–Xe3 | 4.018 | 1 | 0.044 | 2.01 | 2.01 |
| Xe2–Xe4 | 4.228 | 1 | 0.030 | 2.11 | 2.11 |
| Xe1–Xe3 | 4.268 | 1 | 0.029 | 2.13 | 2.13 |
| Xe2–Xe4 | 4.303 | 1 | 0.026 | 2.15 | 2.15 |
| Xe1–Xe4 | 4.463 | 1 | 0.020 | 2.23 | 2.23 |
| Li6–Xe2 | 3.027 | 1 | 0.036 | 0.97 | 2.06 |
| Li8–Xe3 | 3.334 | 1 | 0.022 | 1.07 | 2.27 |

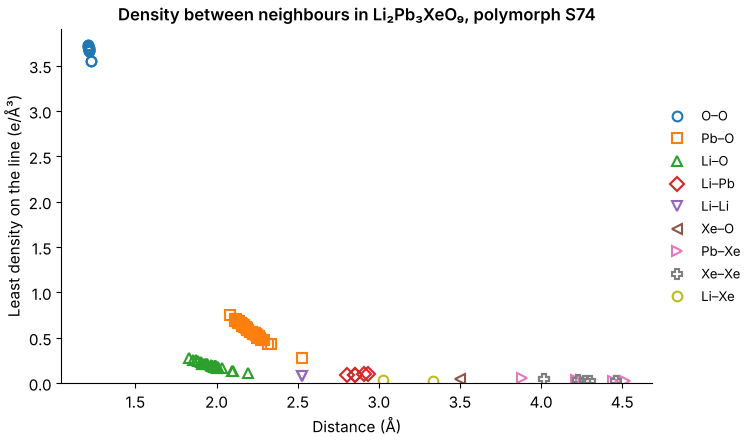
The least electron density on the straight line between each pair of neighbours, against their distance.

This is the density in e/Å³ along the densest contact of each pair of elements, against the share of the way from the first atom to the second.

| Share | O–O, 1.21 Å | Pb–O, 2.08 Å | Li–O, 1.83 Å | Li–Pb, 2.91 Å | Li–Li, 2.52 Å | Xe–O, 3.50 Å | Pb–Xe, 3.88 Å | Xe–Xe, 4.02 Å | Li–Xe, 3.03 Å |
| --- | --- | --- | --- | --- | --- | --- | --- | --- | --- |
| 0.15 | 15.2 | 63.1 | 4.92 | 1.01 | 1.73 | 9.22 | 8.27 | 4.71 | 0.854 |
| 0.20 | 7.21 | 23.4 | 2 | 0.294 | 0.543 | 2.4 | 2.46 | 1.47 | 0.215 |
| 0.25 | 5.59 | 12.4 | 0.873 | 0.127 | 0.204 | 1.14 | 0.873 | 0.758 | 0.0663 |
| 0.30 | 4.91 | 6.35 | 0.439 | 0.098 | 0.111 | 0.66 | 0.371 | 0.398 | 0.0375 |
| 0.35 | 4.4 | 3.21 | 0.293 | 0.102 | 0.0897 | 0.373 | 0.176 | 0.201 | 0.04 |
| 0.40 | 4.03 | 1.72 | 0.284 | 0.115 | 0.0857 | 0.205 | 0.0918 | 0.101 | 0.0578 |
| 0.45 | 3.8 | 1.06 | 0.356 | 0.134 | 0.0845 | 0.111 | 0.0575 | 0.0564 | 0.0915 |
| 0.50 | 3.72 | 0.798 | 0.498 | 0.165 | 0.0822 | 0.063 | 0.0523 | 0.044 | 0.15 |
| 0.55 | 3.8 | 0.76 | 0.732 | 0.221 | 0.0788 | 0.0436 | 0.0724 | 0.0566 | 0.247 |
| 0.60 | 4.03 | 0.884 | 1.11 | 0.34 | 0.0755 | 0.0466 | 0.128 | 0.101 | 0.406 |
| 0.65 | 4.4 | 1.2 | 1.68 | 0.611 | 0.077 | 0.0807 | 0.243 | 0.201 | 0.653 |
| 0.70 | 4.91 | 1.75 | 2.56 | 1.3 | 0.0992 | 0.179 | 0.462 | 0.398 | 1.03 |
| 0.75 | 5.58 | 2.64 | 3.83 | 3.21 | 0.197 | 0.429 | 0.846 | 0.757 | 1.79 |
| 0.80 | 7.2 | 3.97 | 5.51 | 8.36 | 0.548 | 1.08 | 1.64 | 1.46 | 4.61 |
| 0.85 | 15.2 | 5.66 | 7.63 | 20.5 | 1.75 | 2.62 | 5.55 | 4.71 | 17.3 |

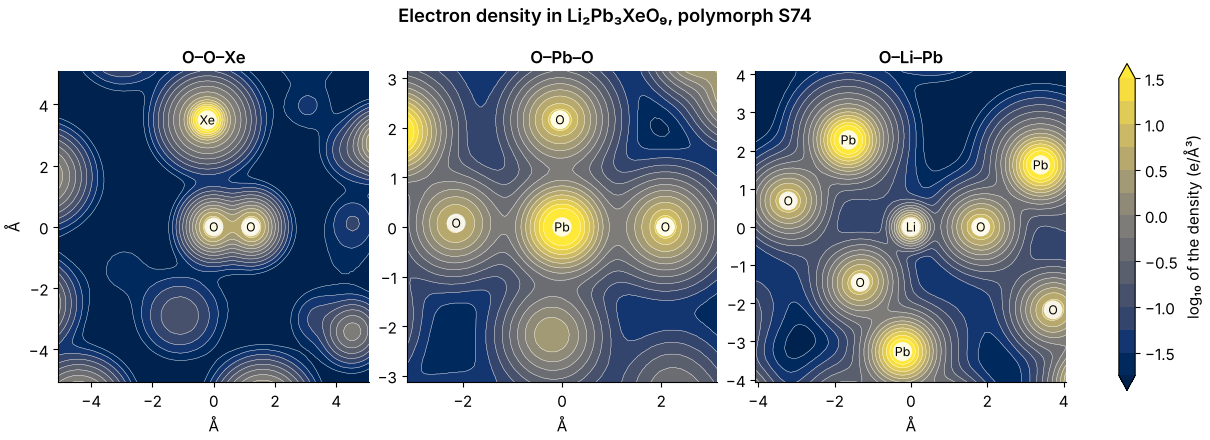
The density of all electrons in planes through O–O–Xe, O–Pb–O and O–Li–Pb, with contours a quarter of a decade apart. Atoms within 0.35 Å of a plane are labelled.

The electron localisation function, ELF, is near 1 where electrons pair, 0.5 in a uniform gas, and near 0 between closed shells. It was found from the smooth valence orbitals, as the mean of the two spins', on a grid of 40×64×96 points, so it is only qualitative near a nucleus, and means nothing inside the cores. These are its values along the same lines.

| Share | O–O | Pb–O | Li–O | Li–Pb | Li–Li | Xe–O | Pb–Xe | Xe–Xe | Li–Xe |
| --- | --- | --- | --- | --- | --- | --- | --- | --- | --- |
| 0.25 | 0.48 | 0.19 | 0.60 | 0.01 | 0.03 | 0.90 | 0.51 | 0.90 | 0.00 |
| 0.30 | 0.59 | 0.15 | 0.24 | 0.02 | 0.02 | 0.90 | 0.51 | 0.86 | 0.00 |
| 0.35 | 0.68 | 0.22 | 0.01 | 0.04 | 0.02 | 0.86 | 0.45 | 0.76 | 0.02 |
| 0.40 | 0.76 | 0.31 | 0.05 | 0.06 | 0.04 | 0.79 | 0.26 | 0.44 | 0.23 |
| 0.45 | 0.80 | 0.35 | 0.29 | 0.07 | 0.05 | 0.55 | 0.07 | 0.09 | 0.55 |
| 0.50 | 0.82 | 0.33 | 0.62 | 0.09 | 0.06 | 0.15 | 0.05 | 0.03 | 0.75 |
| 0.55 | 0.80 | 0.36 | 0.83 | 0.12 | 0.05 | 0.02 | 0.17 | 0.09 | 0.83 |
| 0.60 | 0.76 | 0.51 | 0.87 | 0.20 | 0.04 | 0.02 | 0.57 | 0.44 | 0.87 |
| 0.65 | 0.68 | 0.68 | 0.88 | 0.30 | 0.02 | 0.14 | 0.80 | 0.76 | 0.90 |
| 0.70 | 0.59 | 0.77 | 0.88 | 0.30 | 0.02 | 0.50 | 0.87 | 0.86 | 0.90 |
| 0.75 | 0.48 | 0.77 | 0.86 | 0.19 | 0.10 | 0.73 | 0.90 | 0.90 | 0.88 |

| Pair | Mean ELF where the density is least |
| --- | --- |
| O–O | 0.82 |
| Pb–O | 0.27 |
| Li–O | 0.02 |
| Li–Pb | 0.02 |
| Li–Li | 0.03 |
| Xe–O | 0.02 |
| Pb–Xe | 0.03 |
| Xe–Xe | 0.02 |
| Li–Xe | 0.01 |

Its maxima above 0.6 that lie over 0.45 Å from every nucleus mark bonding pairs, lone pairs, or the closed outer shell of an anion or a cation. One this close to a heavy atom can lie inside its core. In a void with almost no density the function is unreliable. Those over 0.5 Å beyond the nearest atom's covalent radius aren't listed. This is the highest beside each site.

| Nearest site | ELF | Fractional position | Distance (Å) | Next nearest | Its distance (Å) |
| --- | --- | --- | --- | --- | --- |
| Xe3 | 0.90 | 0.900 0.891 0.375 | 0.94 | Li8 | 2.43 |
| O25 | 0.90 | 0.225 0.516 0.052 | 0.59 | O26 | 1.59 |
| Xe1 | 0.90 | 0.325 0.781 0.146 | 0.96 | O7 | 2.88 |
| O26 | 0.90 | 0.500 0.484 0.000 | 0.64 | O25 | 1.62 |
| Xe2 | 0.90 | 0.925 0.453 0.312 | 0.96 | O7 | 2.68 |
| Xe4 | 0.90 | 0.275 0.328 0.156 | 0.95 | O7 | 2.96 |
| O35 | 0.90 | 0.275 0.938 0.021 | 0.57 | O34 | 1.61 |
| O9 | 0.90 | 0.675 0.812 0.969 | 0.59 | O27 | 1.61 |
| O17 | 0.90 | 0.875 0.047 0.125 | 0.58 | O16 | 1.64 |
| O18 | 0.90 | 0.800 0.406 0.000 | 0.58 | O36 | 1.56 |
| O7 | 0.90 | 0.100 0.531 0.177 | 0.58 | O8 | 1.63 |
| O8 | 0.90 | 0.950 0.688 0.135 | 0.60 | O7 | 1.65 |
| O36 | 0.90 | 0.825 0.312 0.104 | 0.55 | O18 | 1.60 |
| O34 | 0.90 | 0.000 0.891 0.958 | 0.56 | O35 | 1.61 |
| O16 | 0.90 | 0.800 0.109 0.021 | 0.58 | O17 | 1.61 |
| O27 | 0.90 | 0.750 0.625 0.958 | 0.59 | O9 | 1.60 |
| O30 | 0.89 | 0.125 0.469 0.698 | 0.59 | Li1 | 1.41 |
| O13 | 0.89 | 0.450 0.781 0.615 | 0.65 | Li4 | 1.36 |
| O3 | 0.89 | 0.700 0.047 0.719 | 0.61 | Pb2 | 2.24 |
| O4 | 0.89 | 0.450 0.281 0.615 | 0.63 | Li2 | 1.38 |
| O21 | 0.89 | 0.225 0.031 0.719 | 0.58 | Pb10 | 2.26 |
| O19 | 0.89 | 0.900 0.047 0.865 | 0.64 | Li7 | 1.37 |
| O14 | 0.88 | 0.425 0.953 0.531 | 0.59 | Li4 | 1.27 |
| O31 | 0.88 | 0.925 0.781 0.604 | 0.58 | Li8 | 1.56 |
| O5 | 0.88 | 0.400 0.453 0.531 | 0.57 | Li2 | 1.28 |
| O12 | 0.88 | 0.750 0.453 0.677 | 0.65 | Li1 | 1.32 |
| O2 | 0.88 | 0.650 0.328 0.854 | 0.57 | Li3 | 1.42 |
| O32 | 0.88 | 0.925 0.000 0.500 | 0.62 | Li8 | 1.95 |
| O22 | 0.88 | 0.925 0.281 0.646 | 0.62 | Li1 | 1.41 |
| O11 | 0.88 | 0.750 0.844 0.833 | 0.62 | Li7 | 1.40 |
| O10 | 0.88 | 0.525 0.516 0.875 | 0.61 | Li3 | 1.35 |
| O29 | 0.88 | 0.200 0.812 0.823 | 0.58 | Pb12 | 2.21 |
| O24 | 0.88 | 0.100 0.234 0.479 | 0.62 | Li6 | 1.43 |
| O15 | 0.88 | 0.725 0.734 0.469 | 0.63 | Li8 | 1.63 |
| O33 | 0.88 | 0.100 0.734 0.479 | 0.63 | Li8 | 1.52 |
| O6 | 0.88 | 0.725 0.234 0.469 | 0.60 | Li6 | 1.57 |
| O23 | 0.88 | 0.925 0.453 0.583 | 0.62 | Li1 | 1.39 |
| O1 | 0.88 | 0.450 0.953 0.885 | 0.64 | Li7 | 2.15 |
| O20 | 0.88 | 0.250 0.234 0.781 | 0.56 | Pb1 | 2.22 |
| O28 | 0.88 | 0.850 0.469 0.865 | 0.62 | Li3 | 1.30 |
| Pb6 | 0.76 | 0.300 0.531 0.312 | 1.77 | O7 | 2.57 |
| Pb7 | 0.69 | 0.500 0.078 0.323 | 1.58 | O6 | 3.06 |
| Pb9 | 0.68 | 0.275 0.266 0.979 | 1.55 | O26 | 2.56 |

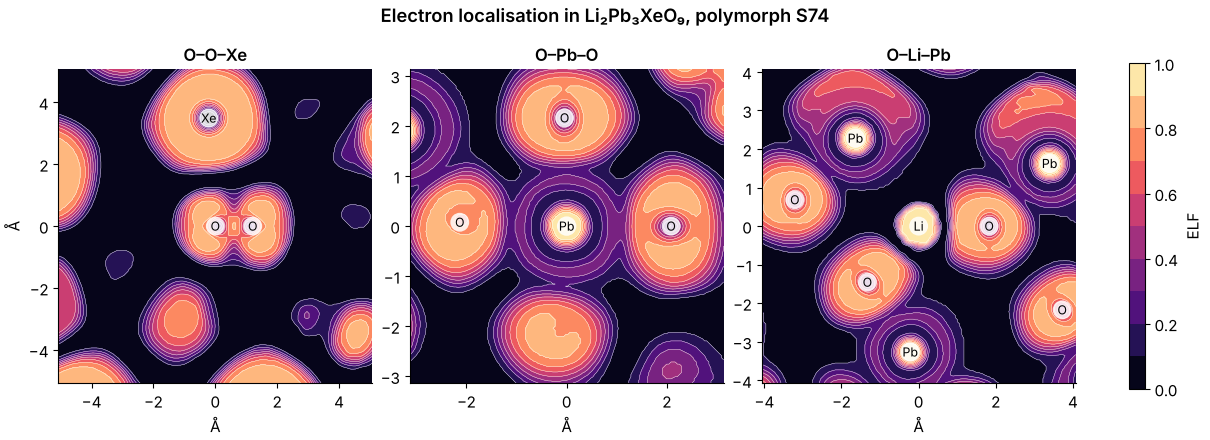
The electron localisation function of the valence electrons in planes through O–O–Xe, O–Pb–O and O–Li–Pb. Atoms within 0.35 Å of a plane are labelled, and values inside their cores mean nothing. Any specks or ragged edges where the density is low are numerical noise.

VASP averages an electron's electrostatic energy in the smooth density over a small sphere round each nucleus. Between atoms of one element, a lower energy tends to bind the core electrons more tightly. It isn't a core level, which also feels exchange and correlation, and the true shape of the atom's own shells inside its sphere. So calculated core levels can split by more or less. These are VASP's values in eV, with the atoms in order of atomic number.

```
 average (electrostatic) potential at core
       1 -41.9309       2 -41.9396       3 -42.8082       4 -41.9461       5 -42.1901
       6 -42.6046       7 -42.7897       8 -42.1434       9-121.8034      10-122.4064
      11-122.5559      12-122.7934      13-122.3787      14-121.8961      15-127.1404
      16-127.1273      17-127.0590      18-121.8906      19-121.9302      20-121.9791
      21-122.5069      22-122.5191      23-121.7346      24-127.4761      25-127.4482
      26-127.3297      27-122.0985      28-122.3779      29-122.5983      30-122.7678
      31-121.8919      32-121.9106      33-126.6792      34-126.6220      35-127.0941
      36-121.7186      37-122.2962      38-122.2508      39-122.4562      40-122.0323
      41-121.6325      42-126.8779      43-126.8287      44-127.3178      45 -60.9762
      46 -61.1485      47 -60.8725      48 -61.1088      49 -59.4263      50 -59.5061
      51 -59.6020      52 -59.3450      53 -59.3341      54 -59.3258      55 -59.5677
      56 -59.5727      57 -59.2471      58 -59.3862      59 -59.3845      60 -59.2100
```

| Site | Energy at the core (eV) | Below the element's mean (eV) | Madelung potential of the Bader charges (V) | Of the nominal charges (V) |
| --- | --- | --- | --- | --- |
| Li1 | -41.931 | -0.36 | -13.11 | -10.33 |
| Li2 | -41.940 | -0.35 | -13.32 | +10.46 |
| Li3 | -42.808 | +0.51 | -10.83 | -57.84 |
| Li4 | -41.946 | -0.35 | -13.63 | +8.75 |
| Li5 | -42.190 | -0.10 | -12.55 | -37.48 |
| Li6 | -42.605 | +0.31 | -12.58 | +17.15 |
| Li7 | -42.790 | +0.50 | -11.40 | -55.79 |
| Li8 | -42.143 | -0.15 | -13.58 | +11.23 |
| Pb1 | -59.426 | +0.02 | -22.18 | -45.18 |
| Pb2 | -59.506 | +0.10 | -21.80 | -18.52 |
| Pb3 | -59.602 | +0.19 | -20.40 | -53.42 |
| Pb4 | -59.345 | -0.06 | -22.40 | -49.38 |
| Pb5 | -59.334 | -0.07 | -21.71 | -20.16 |
| Pb6 | -59.326 | -0.08 | -11.40 | +3.01 |
| Pb7 | -59.568 | +0.16 | -11.16 | +9.49 |
| Pb8 | -59.573 | +0.16 | -21.77 | -18.78 |
| Pb9 | -59.247 | -0.16 | -12.52 | -62.92 |
| Pb10 | -59.386 | -0.02 | -21.76 | -45.93 |
| Pb11 | -59.385 | -0.02 | -21.82 | -21.87 |
| Pb12 | -59.210 | -0.20 | -14.19 | -65.22 |
| Xe1 | -60.976 | -0.05 | +0.67 | -26.70 |
| Xe2 | -61.148 | +0.12 | +0.56 | +3.91 |
| Xe3 | -60.873 | -0.15 | +0.01 | +7.24 |
| Xe4 | -61.109 | +0.08 | +1.24 | -23.76 |
| O1 | -121.803 | -2.01 | +12.19 | -6.87 |
| O2 | -122.406 | -1.41 | +12.75 | +2.23 |
| O3 | -122.556 | -1.26 | +12.32 | +26.99 |
| O4 | -122.793 | -1.02 | +12.99 | +37.22 |
| O5 | -122.379 | -1.44 | +13.04 | +52.92 |
| O6 | -121.896 | -1.92 | +12.96 | +57.09 |
| O7 | -127.140 | +3.32 | +0.86 | -7.34 |
| O8 | -127.127 | +3.31 | +0.49 | -20.73 |
| O9 | -127.059 | +3.24 | -0.45 | -48.97 |
| O10 | -121.891 | -1.93 | +13.43 | -6.99 |
| O11 | -121.930 | -1.89 | +13.59 | -1.04 |
| O12 | -121.979 | -1.84 | +13.68 | +24.85 |
| O13 | -122.507 | -1.31 | +12.88 | +34.30 |
| O14 | -122.519 | -1.30 | +12.83 | +54.37 |
| O15 | -121.735 | -2.08 | +12.16 | +53.79 |
| O16 | -127.476 | +3.66 | +1.28 | -37.30 |
| O17 | -127.448 | +3.63 | +0.44 | -22.40 |
| O18 | -127.330 | +3.51 | +1.73 | -42.12 |
| O19 | -122.099 | -1.72 | +12.36 | -2.89 |
| O20 | -122.378 | -1.44 | +11.55 | +10.35 |
| O21 | -122.598 | -1.22 | +11.82 | +27.50 |
| O22 | -122.768 | -1.05 | +13.55 | +33.06 |
| O23 | -121.892 | -1.93 | +13.24 | +45.90 |
| O24 | -121.911 | -1.91 | +12.87 | +56.54 |
| O25 | -126.679 | +2.86 | +0.86 | -39.84 |
| O26 | -126.622 | +2.80 | +1.32 | -39.78 |
| O27 | -127.094 | +3.28 | +0.56 | -51.47 |
| O28 | -121.719 | -2.10 | +12.98 | -4.73 |
| O29 | -122.296 | -1.52 | +11.68 | +6.95 |
| O30 | -122.251 | -1.57 | +12.25 | +23.41 |
| O31 | -122.456 | -1.36 | +12.84 | +35.60 |
| O32 | -122.032 | -1.79 | +12.13 | +49.91 |
| O33 | -121.632 | -2.18 | +12.29 | +52.95 |
| O34 | -126.878 | +3.06 | +0.38 | -44.97 |
| O35 | -126.829 | +3.01 | -0.17 | -36.72 |
| O36 | -127.318 | +3.50 | +0.60 | -31.75 |

The Madelung potentials are Ewald sums over point charges at the other nuclei. A higher one binds electrons more tightly, but it leaves out the atom's own charge and the shapes of its neighbours, so it need not follow small shifts. Their energy, E = ½ Σ qV, is -7.32 eV per atom with the Bader charges and -19.22 with the nominal ones.
